# The melt: density, structure, diffusion, conductivity and viscosity: ErCrInO5, polymorph F1

The nominal charges in ErCrInO5 are Er +3, Cr +6, In +1 and O -2.

Classical molecular dynamics of the melt in a learned interatomic potential, with diffusion from mean squared displacements and viscosity from the Green–Kubo relation. A melt has no memory of a polymorph, so this holds for the composition. The box holds 384 atoms for 82 ps, so the melt cannot part into two liquids or lose a gas as a real one might, and diffusion in so small a box is somewhat too slow. The nuclei are classical, and the potential has no explicit electrons.

A box of 384 atoms was melted at 3040 K and drawn out into a cube. Copies were run at 1.05, 1.2 and 1.35 times 2250 K, from which a slab of polymorph F1 showed signs of melting beside its melt in the runs on the crystal. The melting point may lie well below that. Each settled for 12 ps and was measured for 20 ps at zero pressure, and then ran for 50 ps at its mean volume with a weak thermostat. The time step was 2 fs.

A run is left out if it swelled to over 2.5 times the volume of the crystal at rest, as when something boils off, or if its volume drifted steadily by over 6% from the first three tenths of the measured stretch to the last three. So is any run hotter than one that swelled.

| T (K) | Volume over the crystal's | Drift (%) | Kept |
| --- | --- | --- | --- |
| 2360 | 1.20 ± 0.01 | 0.2 | yes |
| 2700 | 1.26 ± 0.01 | -0.5 | yes |
| 3040 | 1.30 ± 0.01 | -0.6 | yes |

## Density and heat capacity

The enthalpy is measured from the crystal at rest, whose volume is 11.91 Å³ per atom. Errors are from five blocks, and are doubled, since a melt's blocks are correlated. The density is 1.66054 × 51.759/V, where 51.759 is the mean atomic mass.

| T set (K) | T found (K) | Enthalpy (meV/atom) | V (Å³/atom) | Density (g/cm³) |
| --- | --- | --- | --- | --- |
| 2360 | 2345 | 891.0 ± 7.7 | 14.24 ± 0.08 | 6.037 ± 0.036 |
| 2700 | 2675 | 1028.3 ± 12.7 | 14.95 ± 0.15 | 5.750 ± 0.058 |
| 3040 | 2976 | 1150.4 ± 8.5 | 15.52 ± 0.06 | 5.539 ± 0.022 |

A melt that is still settling, or boiling, shows a drift. These are successive tenths of each measured stretch, as the enthalpy and V.

| Tenth | 2360 K | 2700 K | 3040 K |
| --- | --- | --- | --- |
| 1 | 884.0, 14.45 | 1006.9, 15.07 | 1170.0, 15.67 |
| 2 | 881.6, 14.23 | 1048.3, 15.04 | 1146.6, 15.47 |
| 3 | 881.6, 14.14 | 1064.4, 14.82 | 1173.2, 15.77 |
| 4 | 899.0, 14.28 | 1010.2, 14.73 | 1139.4, 15.31 |
| 5 | 892.9, 14.08 | 1018.7, 14.82 | 1118.1, 15.45 |
| 6 | 874.9, 14.11 | 1014.8, 15.03 | 1155.6, 15.46 |
| 7 | 891.2, 14.15 | 1041.3, 15.25 | 1154.9, 15.43 |
| 8 | 896.3, 14.30 | 1052.5, 15.10 | 1158.7, 15.44 |
| 9 | 901.3, 14.30 | 1003.4, 14.74 | 1154.0, 15.70 |
| 10 | 907.0, 14.31 | 1022.2, 14.88 | 1133.6, 15.48 |

A straight line's slope is Σ (T − T̄) y / Σ (T − T̄)², with the temperatures found, and its error is from the points' errors or their scatter, whichever is larger. With y = ln V the expansion is 27.25/199221 = 137 ± 11 × 10⁻⁶/K, and with y the enthalpy the heat capacity is 81930/199221 = 0.4113 meV/K per atom, or 4.77 ± 0.21 k.

## Structure

g(r) is the density of one element's atoms at a distance r from another's, over their mean density. It was gathered in steps of 0.05 Å, and is printed in steps of 0.1 Å from the first that isn't empty.

At 2360 K:

| r (Å) | O–O | O–Cr | O–In | O–Er | Cr–Cr | Cr–In | Cr–Er | In–In | In–Er | Er–Er |
| --- | --- | --- | --- | --- | --- | --- | --- | --- | --- | --- |
| 1.45 | 0 | 0.07 | 0 | 0 | 0 | 0 | 0 | 0 | 0 | 0 |
| 1.55 | 0 | 1.00 | 0 | 0 | 0 | 0 | 0 | 0 | 0 | 0 |
| 1.65 | 0 | 3.39 | 0 | 0 | 0 | 0 | 0 | 0 | 0 | 0 |
| 1.75 | 0 | 5.20 | 0.07 | 0 | 0 | 0 | 0 | 0 | 0 | 0 |
| 1.85 | 0 | 5.09 | 0.77 | 0.13 | 0 | 0 | 0 | 0 | 0 | 0 |
| 1.95 | 0 | 3.79 | 2.72 | 0.88 | 0 | 0 | 0 | 0 | 0 | 0 |
| 2.05 | 0.02 | 2.27 | 4.18 | 2.39 | 0 | 0 | 0 | 0 | 0 | 0 |
| 2.15 | 0.07 | 1.36 | 3.86 | 3.59 | 0.01 | 0 | 0 | 0 | 0 | 0 |
| 2.25 | 0.21 | 0.79 | 2.83 | 3.72 | 0.02 | 0 | 0 | 0 | 0 | 0 |
| 2.35 | 0.48 | 0.51 | 1.82 | 3.05 | 0.06 | 0 | 0 | 0 | 0 | 0 |
| 2.45 | 0.87 | 0.37 | 1.19 | 2.22 | 0.13 | 0.01 | 0 | 0 | 0 | 0 |
| 2.55 | 1.29 | 0.28 | 0.84 | 1.61 | 0.36 | 0.06 | 0.01 | 0.03 | 0 | 0 |
| 2.65 | 1.63 | 0.26 | 0.68 | 1.10 | 0.56 | 0.13 | 0.05 | 0.06 | 0.01 | 0 |
| 2.75 | 1.87 | 0.24 | 0.55 | 0.85 | 0.93 | 0.46 | 0.22 | 0.15 | 0.04 | 0 |
| 2.85 | 1.89 | 0.27 | 0.49 | 0.67 | 1.19 | 0.78 | 0.52 | 0.35 | 0.12 | 0 |
| 2.95 | 1.84 | 0.29 | 0.45 | 0.53 | 1.27 | 1.18 | 1.09 | 0.69 | 0.30 | 0.07 |
| 3.05 | 1.70 | 0.37 | 0.44 | 0.50 | 1.54 | 1.64 | 1.69 | 1.18 | 0.65 | 0.19 |
| 3.15 | 1.51 | 0.40 | 0.49 | 0.46 | 1.32 | 1.93 | 2.14 | 1.69 | 1.09 | 0.47 |
| 3.25 | 1.35 | 0.48 | 0.52 | 0.43 | 1.42 | 2.01 | 2.32 | 2.09 | 1.53 | 0.84 |
| 3.35 | 1.21 | 0.61 | 0.55 | 0.45 | 1.26 | 2.03 | 2.49 | 2.37 | 1.82 | 1.30 |
| 3.45 | 1.08 | 0.70 | 0.60 | 0.49 | 1.36 | 2.00 | 2.44 | 2.34 | 2.09 | 1.65 |
| 3.55 | 1.00 | 0.80 | 0.63 | 0.54 | 1.16 | 1.79 | 2.34 | 2.37 | 2.12 | 1.90 |
| 3.65 | 0.92 | 0.89 | 0.71 | 0.58 | 1.00 | 1.74 | 2.17 | 2.21 | 2.11 | 2.07 |
| 3.75 | 0.88 | 1.00 | 0.76 | 0.65 | 0.86 | 1.48 | 2.01 | 2.09 | 1.99 | 2.08 |
| 3.85 | 0.85 | 1.10 | 0.85 | 0.74 | 0.72 | 1.29 | 1.84 | 1.76 | 1.95 | 2.05 |
| 3.95 | 0.82 | 1.14 | 0.92 | 0.82 | 0.71 | 1.12 | 1.52 | 1.54 | 1.72 | 1.81 |
| 4.05 | 0.82 | 1.23 | 0.99 | 0.89 | 0.68 | 0.95 | 1.33 | 1.28 | 1.52 | 1.78 |
| 4.15 | 0.81 | 1.30 | 1.08 | 0.99 | 0.60 | 0.85 | 1.05 | 1.02 | 1.34 | 1.49 |
| 4.25 | 0.81 | 1.35 | 1.13 | 1.07 | 0.64 | 0.72 | 0.92 | 0.89 | 1.14 | 1.33 |
| 4.35 | 0.81 | 1.32 | 1.21 | 1.16 | 0.64 | 0.71 | 0.75 | 0.78 | 0.94 | 1.18 |
| 4.45 | 0.81 | 1.32 | 1.29 | 1.21 | 0.67 | 0.61 | 0.66 | 0.69 | 0.81 | 0.97 |
| 4.55 | 0.81 | 1.30 | 1.30 | 1.30 | 0.63 | 0.63 | 0.61 | 0.59 | 0.66 | 0.76 |
| 4.65 | 0.83 | 1.24 | 1.32 | 1.33 | 0.73 | 0.64 | 0.58 | 0.55 | 0.62 | 0.70 |
| 4.75 | 0.85 | 1.16 | 1.31 | 1.34 | 0.77 | 0.65 | 0.56 | 0.60 | 0.58 | 0.62 |
| 4.85 | 0.91 | 1.08 | 1.28 | 1.35 | 0.87 | 0.68 | 0.62 | 0.54 | 0.56 | 0.58 |
| 4.95 | 0.95 | 1.03 | 1.22 | 1.27 | 0.84 | 0.72 | 0.61 | 0.63 | 0.56 | 0.54 |
| 5.05 | 0.99 | 0.99 | 1.13 | 1.24 | 0.87 | 0.79 | 0.63 | 0.64 | 0.59 | 0.55 |
| 5.15 | 1.04 | 0.94 | 1.08 | 1.20 | 0.99 | 0.78 | 0.67 | 0.63 | 0.61 | 0.51 |
| 5.25 | 1.08 | 0.92 | 1.05 | 1.11 | 1.04 | 0.88 | 0.72 | 0.72 | 0.60 | 0.57 |
| 5.35 | 1.11 | 0.92 | 1.01 | 1.08 | 1.06 | 0.93 | 0.76 | 0.77 | 0.69 | 0.61 |
| 5.45 | 1.12 | 0.89 | 0.99 | 1.01 | 1.11 | 1.01 | 0.83 | 0.76 | 0.76 | 0.63 |
| 5.55 | 1.13 | 0.89 | 0.94 | 0.94 | 1.15 | 1.06 | 0.93 | 0.83 | 0.80 | 0.71 |
| 5.65 | 1.14 | 0.88 | 0.92 | 0.92 | 1.21 | 1.12 | 0.98 | 0.90 | 0.83 | 0.76 |
| 5.75 | 1.12 | 0.89 | 0.88 | 0.89 | 1.20 | 1.12 | 1.02 | 0.99 | 0.94 | 0.80 |
| 5.85 | 1.10 | 0.89 | 0.87 | 0.85 | 1.18 | 1.17 | 1.14 | 1.06 | 0.98 | 0.88 |
| 5.95 | 1.08 | 0.90 | 0.86 | 0.85 | 1.17 | 1.23 | 1.17 | 1.08 | 1.06 | 1.02 |

At 2700 K:

| r (Å) | O–O | O–Cr | O–In | O–Er | Cr–Cr | Cr–In | Cr–Er | In–In | In–Er | Er–Er |
| --- | --- | --- | --- | --- | --- | --- | --- | --- | --- | --- |
| 1.45 | 0 | 0.13 | 0 | 0 | 0 | 0 | 0 | 0 | 0 | 0 |
| 1.55 | 0 | 1.33 | 0 | 0 | 0 | 0 | 0 | 0 | 0 | 0 |
| 1.65 | 0.01 | 3.88 | 0 | 0 | 0 | 0 | 0 | 0 | 0 | 0 |
| 1.75 | 0 | 5.31 | 0.10 | 0.01 | 0 | 0 | 0 | 0 | 0 | 0 |
| 1.85 | 0 | 4.77 | 0.97 | 0.23 | 0 | 0 | 0 | 0 | 0 | 0 |
| 1.95 | 0.01 | 3.48 | 2.81 | 1.17 | 0 | 0 | 0 | 0 | 0 | 0 |
| 2.05 | 0.03 | 2.20 | 4.09 | 2.55 | 0 | 0 | 0 | 0 | 0 | 0 |
| 2.15 | 0.10 | 1.30 | 3.65 | 3.50 | 0.01 | 0 | 0 | 0 | 0 | 0 |
| 2.25 | 0.25 | 0.82 | 2.76 | 3.43 | 0.04 | 0 | 0 | 0 | 0 | 0 |
| 2.35 | 0.51 | 0.53 | 1.79 | 2.89 | 0.06 | 0 | 0 | 0 | 0 | 0 |
| 2.45 | 0.87 | 0.38 | 1.30 | 2.27 | 0.13 | 0.03 | 0.01 | 0.01 | 0 | 0 |
| 2.55 | 1.26 | 0.35 | 0.87 | 1.59 | 0.31 | 0.10 | 0.01 | 0.01 | 0 | 0 |
| 2.65 | 1.54 | 0.30 | 0.70 | 1.15 | 0.67 | 0.22 | 0.10 | 0.06 | 0.01 | 0 |
| 2.75 | 1.76 | 0.29 | 0.57 | 0.88 | 0.89 | 0.47 | 0.27 | 0.23 | 0.05 | 0 |
| 2.85 | 1.80 | 0.30 | 0.54 | 0.74 | 1.16 | 0.80 | 0.61 | 0.50 | 0.16 | 0.03 |
| 2.95 | 1.75 | 0.33 | 0.49 | 0.59 | 1.30 | 1.09 | 1.14 | 0.92 | 0.43 | 0.11 |
| 3.05 | 1.65 | 0.36 | 0.47 | 0.53 | 1.40 | 1.43 | 1.58 | 1.35 | 0.74 | 0.28 |
| 3.15 | 1.48 | 0.43 | 0.49 | 0.47 | 1.47 | 1.73 | 1.95 | 1.69 | 1.12 | 0.49 |
| 3.25 | 1.36 | 0.51 | 0.53 | 0.48 | 1.38 | 1.68 | 2.20 | 2.07 | 1.46 | 0.90 |
| 3.35 | 1.24 | 0.59 | 0.55 | 0.47 | 1.55 | 1.80 | 2.31 | 2.37 | 1.79 | 1.21 |
| 3.45 | 1.11 | 0.72 | 0.60 | 0.51 | 1.42 | 1.80 | 2.17 | 2.48 | 2.08 | 1.55 |
| 3.55 | 1.04 | 0.79 | 0.65 | 0.55 | 1.27 | 1.63 | 2.23 | 2.40 | 2.21 | 1.78 |
| 3.65 | 0.97 | 0.88 | 0.71 | 0.59 | 1.11 | 1.56 | 2.06 | 2.11 | 2.12 | 2.25 |
| 3.75 | 0.93 | 0.97 | 0.77 | 0.66 | 0.94 | 1.42 | 1.96 | 1.88 | 2.06 | 1.88 |
| 3.85 | 0.89 | 1.06 | 0.83 | 0.73 | 0.87 | 1.19 | 1.74 | 1.78 | 1.90 | 1.89 |
| 3.95 | 0.87 | 1.14 | 0.88 | 0.78 | 0.80 | 1.08 | 1.50 | 1.61 | 1.67 | 1.76 |
| 4.05 | 0.83 | 1.21 | 0.96 | 0.86 | 0.73 | 0.90 | 1.29 | 1.34 | 1.58 | 1.60 |
| 4.15 | 0.83 | 1.27 | 1.02 | 0.96 | 0.74 | 0.79 | 1.04 | 1.14 | 1.35 | 1.60 |
| 4.25 | 0.83 | 1.30 | 1.13 | 1.04 | 0.72 | 0.75 | 0.92 | 1.07 | 1.19 | 1.34 |
| 4.35 | 0.82 | 1.31 | 1.21 | 1.13 | 0.71 | 0.65 | 0.78 | 0.86 | 0.94 | 1.21 |
| 4.45 | 0.83 | 1.28 | 1.24 | 1.19 | 0.74 | 0.68 | 0.72 | 0.68 | 0.85 | 0.95 |
| 4.55 | 0.82 | 1.27 | 1.28 | 1.27 | 0.83 | 0.63 | 0.64 | 0.71 | 0.77 | 0.83 |
| 4.65 | 0.84 | 1.22 | 1.28 | 1.28 | 0.84 | 0.64 | 0.63 | 0.63 | 0.66 | 0.80 |
| 4.75 | 0.85 | 1.17 | 1.26 | 1.29 | 0.80 | 0.64 | 0.65 | 0.63 | 0.63 | 0.64 |
| 4.85 | 0.89 | 1.10 | 1.25 | 1.31 | 0.91 | 0.67 | 0.64 | 0.66 | 0.60 | 0.65 |
| 4.95 | 0.93 | 1.06 | 1.20 | 1.29 | 0.94 | 0.76 | 0.63 | 0.65 | 0.61 | 0.59 |
| 5.05 | 0.97 | 1.02 | 1.18 | 1.25 | 0.95 | 0.74 | 0.68 | 0.70 | 0.61 | 0.60 |
| 5.15 | 1.00 | 0.98 | 1.12 | 1.18 | 1.02 | 0.75 | 0.70 | 0.73 | 0.63 | 0.65 |
| 5.25 | 1.06 | 0.96 | 1.07 | 1.12 | 1.06 | 0.80 | 0.77 | 0.74 | 0.65 | 0.62 |
| 5.35 | 1.09 | 0.93 | 1.02 | 1.07 | 1.11 | 0.88 | 0.79 | 0.81 | 0.63 | 0.62 |
| 5.45 | 1.08 | 0.91 | 0.99 | 1.03 | 1.13 | 0.96 | 0.85 | 0.76 | 0.72 | 0.65 |
| 5.55 | 1.11 | 0.92 | 0.95 | 0.98 | 1.16 | 0.97 | 0.91 | 0.87 | 0.78 | 0.70 |
| 5.65 | 1.11 | 0.90 | 0.94 | 0.94 | 1.16 | 1.04 | 0.99 | 0.93 | 0.83 | 0.72 |
| 5.75 | 1.09 | 0.89 | 0.91 | 0.91 | 1.16 | 1.12 | 1.02 | 1.02 | 0.88 | 0.80 |
| 5.85 | 1.11 | 0.89 | 0.89 | 0.90 | 1.17 | 1.18 | 1.10 | 1.07 | 0.97 | 0.89 |
| 5.95 | 1.08 | 0.91 | 0.88 | 0.88 | 1.15 | 1.20 | 1.13 | 1.10 | 1.03 | 0.97 |

At 3040 K:

| r (Å) | O–O | O–Cr | O–In | O–Er | Cr–Cr | Cr–In | Cr–Er | In–In | In–Er | Er–Er |
| --- | --- | --- | --- | --- | --- | --- | --- | --- | --- | --- |
| 1.35 | 0.01 | 0.01 | 0 | 0 | 0 | 0 | 0 | 0 | 0 | 0 |
| 1.45 | 0.01 | 0.21 | 0 | 0 | 0 | 0 | 0 | 0 | 0 | 0 |
| 1.55 | 0.01 | 1.64 | 0 | 0 | 0 | 0 | 0 | 0 | 0 | 0 |
| 1.65 | 0.01 | 4.11 | 0 | 0 | 0 | 0 | 0 | 0 | 0 | 0 |
| 1.75 | 0 | 5.41 | 0.17 | 0.02 | 0 | 0 | 0 | 0 | 0 | 0 |
| 1.85 | 0 | 4.73 | 1.11 | 0.30 | 0 | 0 | 0 | 0 | 0 | 0 |
| 1.95 | 0.01 | 3.41 | 2.85 | 1.33 | 0.01 | 0 | 0 | 0 | 0 | 0 |
| 2.05 | 0.04 | 2.12 | 3.83 | 2.66 | 0.02 | 0 | 0 | 0 | 0 | 0 |
| 2.15 | 0.13 | 1.23 | 3.45 | 3.55 | 0.01 | 0 | 0 | 0 | 0 | 0 |
| 2.25 | 0.26 | 0.79 | 2.65 | 3.41 | 0.03 | 0.01 | 0 | 0 | 0 | 0 |
| 2.35 | 0.55 | 0.55 | 1.77 | 2.83 | 0.14 | 0 | 0 | 0 | 0 | 0 |
| 2.45 | 0.92 | 0.38 | 1.31 | 2.13 | 0.22 | 0.05 | 0.01 | 0.03 | 0 | 0 |
| 2.55 | 1.22 | 0.35 | 0.94 | 1.54 | 0.37 | 0.12 | 0.03 | 0.04 | 0 | 0 |
| 2.65 | 1.51 | 0.29 | 0.76 | 1.19 | 0.57 | 0.26 | 0.12 | 0.13 | 0.03 | 0 |
| 2.75 | 1.69 | 0.31 | 0.62 | 0.89 | 0.86 | 0.46 | 0.26 | 0.27 | 0.09 | 0.01 |
| 2.85 | 1.74 | 0.30 | 0.57 | 0.73 | 1.01 | 0.81 | 0.58 | 0.59 | 0.18 | 0.04 |
| 2.95 | 1.69 | 0.34 | 0.53 | 0.60 | 1.24 | 1.12 | 1.15 | 0.80 | 0.40 | 0.12 |
| 3.05 | 1.61 | 0.39 | 0.52 | 0.57 | 1.45 | 1.40 | 1.41 | 1.28 | 0.77 | 0.35 |
| 3.15 | 1.47 | 0.47 | 0.51 | 0.50 | 1.35 | 1.60 | 1.87 | 1.69 | 1.18 | 0.55 |
| 3.25 | 1.37 | 0.53 | 0.54 | 0.51 | 1.36 | 1.77 | 2.02 | 1.82 | 1.54 | 1.02 |
| 3.35 | 1.24 | 0.62 | 0.55 | 0.50 | 1.36 | 1.81 | 2.05 | 2.18 | 1.79 | 1.29 |
| 3.45 | 1.13 | 0.70 | 0.63 | 0.55 | 1.33 | 1.83 | 2.12 | 2.09 | 1.97 | 1.68 |
| 3.55 | 1.06 | 0.80 | 0.67 | 0.57 | 1.12 | 1.71 | 2.12 | 2.15 | 2.15 | 1.78 |
| 3.65 | 0.99 | 0.89 | 0.71 | 0.57 | 1.11 | 1.60 | 2.08 | 2.01 | 2.03 | 1.98 |
| 3.75 | 0.94 | 0.97 | 0.74 | 0.63 | 0.96 | 1.41 | 1.85 | 1.84 | 2.02 | 2.04 |
| 3.85 | 0.91 | 1.01 | 0.81 | 0.73 | 0.90 | 1.34 | 1.71 | 1.63 | 1.83 | 1.88 |
| 3.95 | 0.89 | 1.11 | 0.90 | 0.79 | 0.83 | 1.14 | 1.51 | 1.59 | 1.59 | 1.97 |
| 4.05 | 0.86 | 1.18 | 0.94 | 0.86 | 0.78 | 0.95 | 1.31 | 1.37 | 1.44 | 1.71 |
| 4.15 | 0.84 | 1.23 | 1.04 | 0.95 | 0.69 | 0.87 | 1.07 | 1.16 | 1.37 | 1.60 |
| 4.25 | 0.84 | 1.25 | 1.10 | 1.05 | 0.75 | 0.82 | 0.94 | 1.06 | 1.14 | 1.40 |
| 4.35 | 0.82 | 1.25 | 1.16 | 1.13 | 0.74 | 0.77 | 0.81 | 0.89 | 0.96 | 1.16 |
| 4.45 | 0.83 | 1.29 | 1.20 | 1.15 | 0.79 | 0.73 | 0.75 | 0.77 | 0.82 | 0.93 |
| 4.55 | 0.83 | 1.27 | 1.23 | 1.20 | 0.82 | 0.71 | 0.70 | 0.76 | 0.75 | 0.82 |
| 4.65 | 0.84 | 1.21 | 1.28 | 1.27 | 0.83 | 0.74 | 0.64 | 0.64 | 0.70 | 0.81 |
| 4.75 | 0.86 | 1.16 | 1.26 | 1.30 | 0.79 | 0.67 | 0.63 | 0.66 | 0.67 | 0.72 |
| 4.85 | 0.92 | 1.13 | 1.23 | 1.30 | 0.92 | 0.69 | 0.65 | 0.63 | 0.63 | 0.68 |
| 4.95 | 0.94 | 1.06 | 1.19 | 1.27 | 0.96 | 0.72 | 0.69 | 0.67 | 0.62 | 0.65 |
| 5.05 | 0.97 | 1.02 | 1.17 | 1.21 | 0.96 | 0.79 | 0.70 | 0.69 | 0.62 | 0.61 |
| 5.15 | 0.99 | 0.98 | 1.15 | 1.17 | 1.01 | 0.82 | 0.77 | 0.75 | 0.63 | 0.68 |
| 5.25 | 1.03 | 0.96 | 1.06 | 1.14 | 1.05 | 0.81 | 0.78 | 0.78 | 0.67 | 0.61 |
| 5.35 | 1.06 | 0.97 | 1.03 | 1.10 | 1.09 | 0.91 | 0.78 | 0.82 | 0.69 | 0.63 |
| 5.45 | 1.07 | 0.93 | 1.00 | 1.04 | 1.06 | 0.93 | 0.84 | 0.82 | 0.73 | 0.65 |
| 5.55 | 1.10 | 0.91 | 0.97 | 0.99 | 1.10 | 0.97 | 0.94 | 0.85 | 0.81 | 0.69 |
| 5.65 | 1.10 | 0.91 | 0.94 | 0.94 | 1.14 | 1.07 | 1.02 | 0.92 | 0.82 | 0.81 |
| 5.75 | 1.09 | 0.93 | 0.93 | 0.94 | 1.14 | 1.09 | 1.09 | 0.99 | 0.94 | 0.81 |
| 5.85 | 1.09 | 0.91 | 0.92 | 0.92 | 1.19 | 1.12 | 1.09 | 0.99 | 0.95 | 0.87 |
| 5.95 | 1.08 | 0.92 | 0.90 | 0.89 | 1.16 | 1.15 | 1.11 | 1.09 | 0.99 | 0.91 |

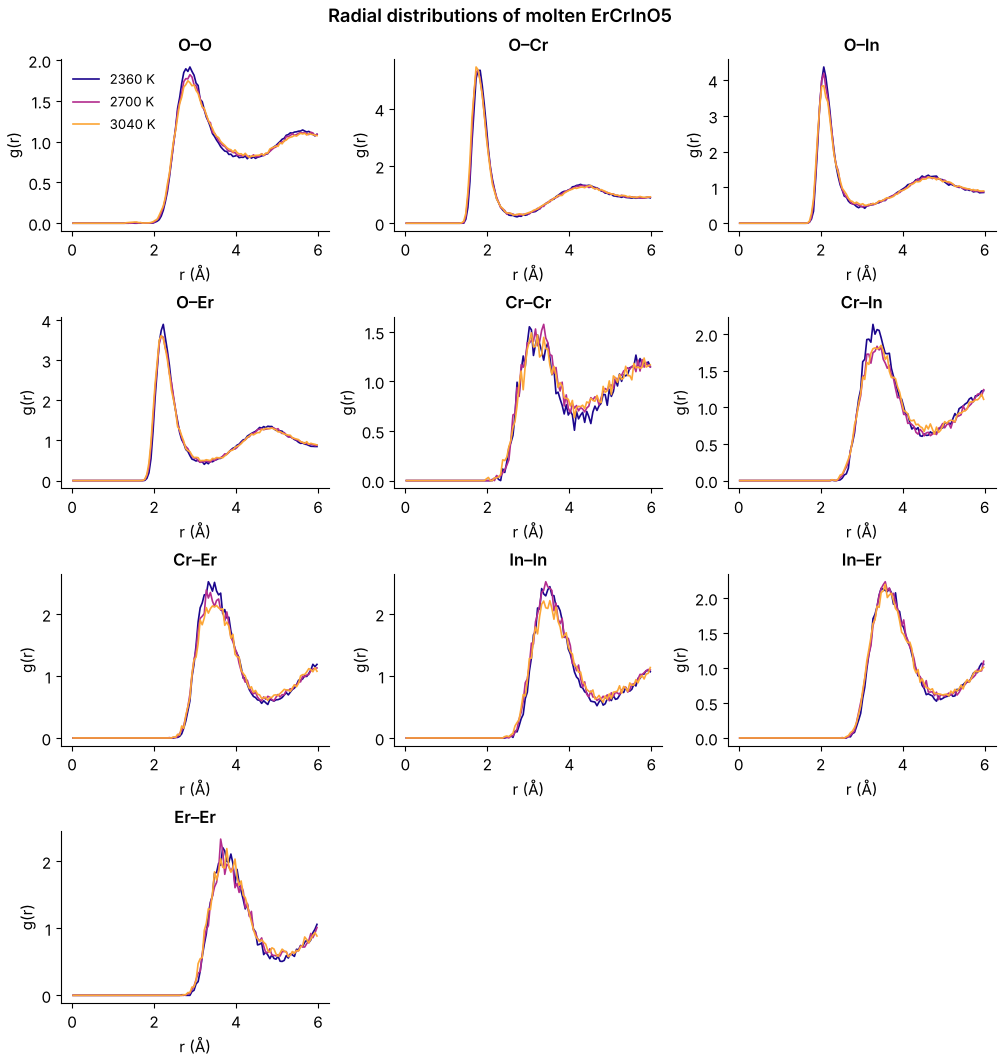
The radial distribution of each pair of elements in molten ErCrInO5, at 2360, 2700 and 3040 K.

The number of neighbours is the integral of 4πr²ρ g(r) out to the minimum after the first peak, on the finer steps. A peak under 0.8 doesn't count, and a pair is left out unless g(r), smoothed, then falls to under 1 and under 0.6 of the peak within the range gathered.

| T (K) | Pair | Peak (Å) | Height | Minimum (Å) | Of the second round the first | Of the first round the second |
| --- | --- | --- | --- | --- | --- | --- |
| 2360 | O–O | 2.88 | 1.9 | 4.50 | 15.57 | 15.57 |
| 2700 | O–O | 2.88 | 1.8 | 4.40 | 14.07 | 14.07 |
| 3040 | O–O | 2.83 | 1.7 | 4.40 | 13.60 | 13.60 |
| 2360 | O–Cr | 1.83 | 5.4 | 2.75 | 0.98 | 4.90 |
| 2700 | O–Cr | 1.78 | 5.4 | 2.80 | 0.96 | 4.78 |
| 3040 | O–Cr | 1.73 | 5.5 | 2.70 | 0.91 | 4.53 |
| 2360 | O–In | 2.08 | 4.4 | 3.05 | 1.15 | 5.77 |
| 2700 | O–In | 2.08 | 4.2 | 3.05 | 1.11 | 5.56 |
| 3040 | O–In | 2.08 | 3.8 | 3.15 | 1.12 | 5.62 |
| 2360 | O–Er | 2.23 | 3.9 | 3.25 | 1.39 | 6.93 |
| 2700 | O–Er | 2.18 | 3.6 | 3.20 | 1.31 | 6.56 |
| 3040 | O–Er | 2.18 | 3.6 | 3.25 | 1.30 | 6.51 |
| 2360 | Cr–Cr | 3.03 | 1.6 | 4.15 | 2.04 | 2.04 |
| 2700 | Cr–Cr | 3.38 | 1.6 | 4.35 | 2.37 | 2.37 |
| 3040 | Cr–Cr | 3.08 | 1.5 | 4.15 | 1.96 | 1.96 |
| 2360 | Cr–In | 3.28 | 2.1 | 4.55 | 3.33 | 3.33 |
| 2700 | Cr–In | 3.38 | 1.8 | 4.75 | 3.25 | 3.25 |
| 3040 | Cr–In | 3.48 | 1.8 | 4.85 | 3.46 | 3.46 |
| 2360 | Cr–Er | 3.33 | 2.5 | 4.75 | 4.27 | 4.27 |
| 2700 | Cr–Er | 3.28 | 2.4 | 4.65 | 3.82 | 3.82 |
| 3040 | Cr–Er | 3.53 | 2.1 | 4.80 | 3.83 | 3.83 |
| 2360 | In–In | 3.53 | 2.4 | 4.70 | 3.98 | 3.98 |
| 2700 | In–In | 3.43 | 2.5 | 4.70 | 3.96 | 3.96 |
| 3040 | In–In | 3.53 | 2.2 | 4.85 | 3.91 | 3.91 |
| 2360 | In–Er | 3.48 | 2.1 | 4.85 | 4.08 | 4.08 |
| 2700 | In–Er | 3.58 | 2.2 | 4.90 | 4.07 | 4.07 |
| 3040 | In–Er | 3.58 | 2.2 | 5.05 | 4.10 | 4.10 |
| 2360 | Er–Er | 3.68 | 2.2 | 5.15 | 4.44 | 4.44 |
| 2700 | Er–Er | 3.62 | 2.3 | 5.00 | 4.02 | 4.02 |
| 3040 | Er–Er | 3.78 | 2.2 | 5.35 | 4.60 | 4.60 |

The same integral, out to about a covalent bond's length, shows bonds between elements that were given negative nominal charges, which those charges don't allow for. The crystal's are counted for as many atoms. All runs began from one melt, so any beyond the crystal's may have formed while that was made.

| T (K) | Pair | Within (Å) | Bonds in the box |
| --- | --- | --- | --- |
| crystal at rest | O–O | 1.70 | 0.0 |
| 3040 | O–O | 1.70 | 0.6 |

## Diffusion

The mean squared displacement of O, in Å²:

| Time (ps) | 2360 K | 2700 K | 3040 K |
| --- | --- | --- | --- |
| 0.1 | 0.59 | 0.77 | 0.92 |
| 0.2 | 0.93 | 1.29 | 1.63 |
| 0.3 | 1.22 | 1.77 | 2.27 |
| 0.4 | 1.48 | 2.22 | 2.89 |
| 0.7 | 2.19 | 3.50 | 4.70 |
| 1.2 | 3.32 | 5.56 | 7.64 |
| 1.9 | 4.85 | 8.44 | 11.67 |
| 3.1 | 7.43 | 13.27 | 18.40 |
| 5.0 | 11.47 | 20.71 | 28.86 |
| 7.5 | 16.72 | 30.38 | 42.71 |
| 10.0 | 22.07 | 39.80 | 56.60 |
| 12.5 | 27.35 | 49.24 | 70.31 |
| 15.0 | 32.59 | 58.37 | 84.27 |
| 17.5 | 38.03 | 67.65 | 96.95 |
| 20.0 | 43.58 | 76.59 | 109.96 |

The mean squared displacement of Cr, in Å²:

| Time (ps) | 2360 K | 2700 K | 3040 K |
| --- | --- | --- | --- |
| 0.1 | 0.32 | 0.42 | 0.50 |
| 0.2 | 0.55 | 0.79 | 0.99 |
| 0.3 | 0.74 | 1.11 | 1.43 |
| 0.4 | 0.91 | 1.40 | 1.84 |
| 0.7 | 1.34 | 2.19 | 3.04 |
| 1.2 | 2.03 | 3.42 | 4.98 |
| 1.9 | 2.94 | 5.13 | 7.71 |
| 3.1 | 4.47 | 8.02 | 12.27 |
| 5.0 | 6.72 | 12.45 | 19.33 |
| 7.5 | 9.86 | 18.39 | 28.64 |
| 10.0 | 12.93 | 23.89 | 38.62 |
| 12.5 | 16.03 | 29.45 | 49.50 |
| 15.0 | 18.69 | 34.90 | 59.99 |
| 17.5 | 21.99 | 40.93 | 70.13 |
| 20.0 | 25.51 | 46.50 | 81.02 |

The mean squared displacement of In, in Å²:

| Time (ps) | 2360 K | 2700 K | 3040 K |
| --- | --- | --- | --- |
| 0.1 | 0.31 | 0.36 | 0.42 |
| 0.2 | 0.64 | 0.80 | 0.97 |
| 0.3 | 0.88 | 1.15 | 1.46 |
| 0.4 | 1.07 | 1.46 | 1.91 |
| 0.7 | 1.57 | 2.31 | 3.19 |
| 1.2 | 2.33 | 3.66 | 5.26 |
| 1.9 | 3.32 | 5.56 | 8.10 |
| 3.1 | 5.01 | 8.81 | 13.06 |
| 5.0 | 7.66 | 13.87 | 20.71 |
| 7.5 | 11.44 | 20.21 | 30.46 |
| 10.0 | 15.16 | 26.58 | 39.53 |
| 12.5 | 19.20 | 32.61 | 48.64 |
| 15.0 | 23.08 | 39.36 | 58.25 |
| 17.5 | 27.29 | 45.13 | 67.15 |
| 20.0 | 32.16 | 50.73 | 74.40 |

The mean squared displacement of Er, in Å²:

| Time (ps) | 2360 K | 2700 K | 3040 K |
| --- | --- | --- | --- |
| 0.1 | 0.23 | 0.28 | 0.31 |
| 0.2 | 0.52 | 0.67 | 0.77 |
| 0.3 | 0.71 | 0.96 | 1.15 |
| 0.4 | 0.85 | 1.21 | 1.50 |
| 0.7 | 1.23 | 1.89 | 2.47 |
| 1.2 | 1.81 | 2.94 | 4.06 |
| 1.9 | 2.63 | 4.40 | 6.30 |
| 3.1 | 3.99 | 6.91 | 10.20 |
| 5.0 | 6.16 | 10.76 | 16.21 |
| 7.5 | 9.38 | 15.36 | 23.46 |
| 10.0 | 12.85 | 20.33 | 30.60 |
| 12.5 | 16.48 | 24.51 | 38.26 |
| 15.0 | 20.28 | 28.96 | 46.53 |
| 17.5 | 24.43 | 33.39 | 53.91 |
| 20.0 | 28.95 | 37.60 | 60.33 |

D is a sixth of the slope between a tenth and four tenths of the run, with an error from resampling the atoms. The table has it in 10⁻⁵ cm²/s, which is a tenth of an Å²/ps.

| Element | 2360 K | 2700 K | 3040 K |
| --- | --- | --- | --- |
| O | 3.56 ± 0.16 | 6.21 ± 0.20 | 9.03 ± 0.37 |
| Cr | 2.06 ± 0.19 | 3.77 ± 0.29 | 6.89 ± 0.73 |
| In | 2.69 ± 0.31 | 4.12 ± 0.42 | 6.03 ± 0.41 |
| Er | 2.52 ± 0.22 | 2.98 ± 0.28 | 4.98 ± 0.47 |

## Ionic conductivity

If the ions moved independently with their nominal charges, σ would be Σ N q² D / (V kT), which is 16.02 S/cm when q is in e, D in Å²/ps, V in Å³ and kT in eV. At 2360 K that is 16.02 × (240 × 2² × 0.3559 + 48 × 6² × 0.2057 + 48 × 1² × 0.2694 + 48 × 3² × 0.2521)/(5467 × 0.2034) = 11.80 S/cm. Ions that are bound in a complex move together and carry less. So the second value uses the growth of the squared total dipole, Σ q r, between 1 and 3 ps, in the place of 6 t Σ N q² D. Its error is from five blocks.

| T (K) | Independent (S/cm) | Dipole's growth over 6 t V (e²/Å ps) | Together (S/cm) |
| --- | --- | --- | --- |
| 2360 | 11.80 ± 0.54 | 1.28e-1 ± 2.37e-2 | 10.12 ± 1.86 |
| 2700 | 16.74 ± 0.67 | 1.04e-1 ± 7.82e-3 | 7.14 ± 0.54 |
| 3040 | 23.63 ± 1.35 | 2.51e-1 ± 7.06e-2 | 15.38 ± 4.32 |

## Viscosity

The viscosity is V/kT times the integral of a shear stress's correlation with itself. Five independent shear stresses were followed, each in two halves of the run, and the error is the standard error of those ten. The table has the integral in mPa s against its upper limit.

| Limit (ps) | 2360 K | 2700 K | 3040 K |
| --- | --- | --- | --- |
| 0.2 | 3.96 ± 0.14 | 3.18 ± 0.19 | 2.78 ± 0.14 |
| 0.4 | 5.03 ± 0.21 | 3.83 ± 0.32 | 3.35 ± 0.17 |
| 0.6 | 5.37 ± 0.37 | 4.22 ± 0.41 | 3.51 ± 0.22 |
| 0.8 | 5.45 ± 0.55 | 4.28 ± 0.52 | 3.64 ± 0.36 |
| 1.0 | 5.61 ± 0.63 | 4.38 ± 0.62 | 3.74 ± 0.47 |
| 1.2 | 5.79 ± 0.64 | 4.46 ± 0.67 | 3.87 ± 0.52 |
| 1.4 | 5.62 ± 0.65 | 4.49 ± 0.72 | 4.06 ± 0.59 |
| 1.6 | 5.28 ± 0.65 | 4.58 ± 0.76 | 4.32 ± 0.61 |
| 1.8 | 4.99 ± 0.67 | 4.68 ± 0.84 | 4.42 ± 0.63 |
| 2.0 | 4.87 ± 0.72 | 4.62 ± 0.87 | 4.54 ± 0.62 |
| 2.2 | 4.71 ± 0.71 | 4.48 ± 0.86 | 4.32 ± 0.70 |
| 2.4 | 4.62 ± 0.73 | 4.56 ± 0.85 | 4.11 ± 0.71 |
| 2.6 | 4.44 ± 0.75 | 4.61 ± 0.88 | 3.94 ± 0.77 |
| 2.8 | 3.97 ± 0.81 | 4.80 ± 0.93 | 3.82 ± 0.83 |
| 3.0 | 3.74 ± 0.85 | 4.74 ± 0.95 | 3.88 ± 0.82 |
| 3.2 | 3.86 ± 0.92 | 4.63 ± 0.99 | 4.09 ± 0.85 |
| 3.4 | 3.95 ± 1.02 | 4.94 ± 1.03 | 4.20 ± 0.93 |
| 3.6 | 3.94 ± 1.09 | 5.02 ± 1.14 | 4.50 ± 0.99 |
| 3.8 | 3.97 ± 1.12 | 5.04 ± 1.20 | 4.28 ± 1.04 |
| 4.0 | 3.78 ± 1.11 | 5.01 ± 1.27 | 4.19 ± 1.08 |

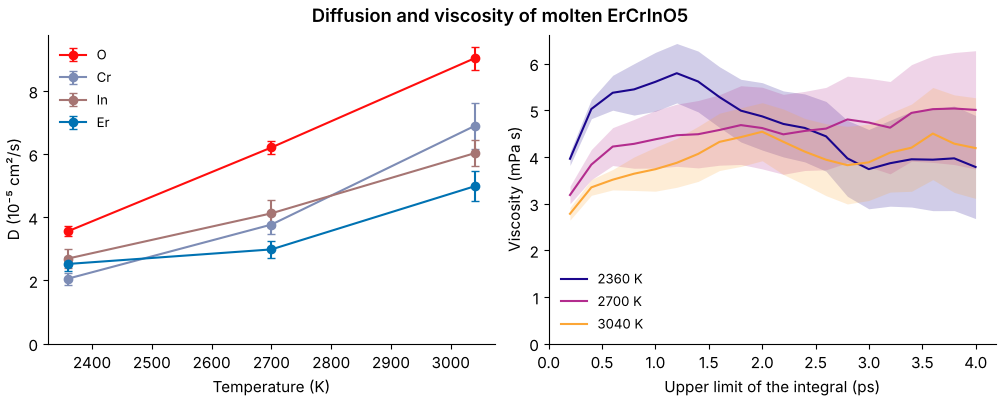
Each element's diffusion coefficient in molten ErCrInO5 against temperature (left), and the Green–Kubo integral of its shear stress with its standard error (right). Its noise grows with the limit, so a viscosity is read from the first stretch that rises by under 15%, if there is one, and leaves out any later drift.

Noise grows with the limit, so the value taken is the mean over the first stretch, from 0.6, 1, 1.4 or 2 ps to twice that, in which the integral rises by under 15%. Half that stretch's change is added to its error in quadrature. Failing such a stretch the last is used, and gives only a lower limit if the rise is larger than the error. At 2360 K it is 5.56 ± 0.59 mPa s, from 0.6 to 1.2 ps. At 2700 K it is 4.34 ± 0.57 mPa s, from 0.6 to 1.2 ps. At 3040 K it is 3.69 ± 0.43 mPa s, from 0.6 to 1.2 ps.
